# Photoelasticity: Rb9Ca5Sn4H27, polymorph S10

The nominal charges in Rb9Ca5Sn4H27 are Rb +1, Ca +2, Sn +2 and H -1.

The modes are from r²SCAN+rVV10, and the response to a field from r²SCAN, in our DFT code.

A strain changes the refractive indices. The photoelastic tensor p is the slope of the inverse of ε∞ against the strain.

The relaxed cell was strained in each of the six ways, in both senses, with the atoms held at their fractional places. The stress in GPa, positive in tension, and the forces in eV/Å are from r²SCAN+rVV10 on a mesh of 6×4×2 k-points. ε∞ is from r²SCAN on a mesh of 5×3×2. That was only the starting mesh: at a gap of 1.92 eV our DFT code was left to choose the final one, which needn't settle ε∞ itself, and a finer start needn't end on a finer mesh. Shears are engineering strains, and tensors are listed as xx, yy, zz, yz, xz and xy. Our DFT code returned:

```
strain xx +1%
stress 0.5104 0.0885 0.1224 0.0135 -0.0018 -0.0067
ε∞ 3.167887 3.899213 3.319073 0.039474 0.006009 0.023989
H1 -0.03024 -0.03732 -0.02442
H2 -0.13999 -0.00221 -0.02238
H3 -0.00080 -0.00039 0.00086
H4 0.07351 -0.00324 0.03719
H5 0.08391 -0.01412 -0.04098
H6 -0.00009 0.00254 0.00124
H7 -0.13580 0.01026 0.02082
H8 0.00447 0.00034 -0.00159
H9 0.00184 -0.00111 0.00096
H10 0.02732 0.00054 -0.00267
H11 0.00025 0.00043 -0.00673
H12 -0.05765 -0.00206 0.03368
H13 -0.00590 0.00311 0.02181
H14 0.02731 0.03798 0.02766
H15 -0.02138 -0.00059 -0.00968
H16 0.00078 0.00110 -0.01795
H17 0.00436 -0.00339 -0.00048
H18 0.00196 0.00110 0.00066
H19 0.00171 -0.00383 -0.00095
H20 -0.03375 0.00293 -0.00849
H21 -0.02116 0.00141 -0.00042
H22 0.00227 0.00116 -0.00210
H23 -0.00605 0.00233 -0.00200
H24 -0.02509 0.01410 0.00892
H25 0.01974 -0.00623 0.00264
H26 0.04141 -0.00272 -0.00683
H27 -0.06043 -0.00567 -0.03647
Ca1 -0.04396 -0.00928 0.01996
Ca2 -0.02826 0.02203 0.00086
Ca3 0.02304 -0.02810 0.00050
Ca4 0.03136 0.00112 -0.01912
Ca5 0.03560 -0.00199 0.02347
Rb1 -0.00068 0.00404 0.00461
Rb2 0.00051 0.00349 -0.00610
Rb3 -0.01001 -0.00302 0.00407
Rb4 0.00951 0.01317 -0.00160
Rb5 -0.00355 -0.00863 -0.00183
Rb6 0.00335 0.00297 0.00618
Rb7 0.00519 0.00977 -0.00269
Rb8 0.00040 -0.00543 0.00863
Rb9 -0.00935 -0.00120 -0.00917
Sn1 0.13774 0.00449 0.01108
Sn2 -0.01878 -0.00224 -0.06274
Sn3 0.13758 -0.00829 -0.00970
Sn4 -0.02223 0.01065 0.06132

strain xx -1%
stress -0.5430 -0.0931 -0.1317 -0.0135 0.0013 0.0049
ε∞ 3.187408 3.933141 3.345382 0.039331 0.006370 0.024268
H1 0.03211 0.04192 0.02973
H2 0.14977 0.00286 0.02648
H3 0.00005 0.00013 0.00032
H4 -0.07443 0.00327 -0.04028
H5 -0.08569 0.01610 0.04428
H6 0.00075 -0.00172 -0.00241
H7 0.14525 -0.01181 -0.02284
H8 -0.00600 0.00022 0.00361
H9 -0.00247 0.00096 -0.00065
H10 -0.03089 -0.00108 0.00189
H11 -0.00042 -0.00029 0.00790
H12 0.05597 0.00251 -0.03492
H13 0.00568 -0.00210 -0.02448
H14 -0.02721 -0.04174 -0.02962
H15 0.02322 0.00177 0.00918
H16 -0.00112 -0.00117 0.02047
H17 -0.00532 0.00304 -0.00055
H18 -0.00190 0.00046 -0.00033
H19 -0.00104 0.00289 0.00224
H20 0.03922 -0.00292 0.00908
H21 0.02430 -0.00128 -0.00102
H22 -0.00197 -0.00201 0.00009
H23 0.00691 -0.00202 0.00187
H24 0.02573 -0.01616 -0.00991
H25 -0.02003 0.00680 -0.00292
H26 -0.04669 0.00325 0.00671
H27 0.06058 0.00578 0.03871
Ca1 0.04877 0.01182 -0.01905
Ca2 0.03689 -0.02427 -0.00134
Ca3 -0.03177 0.02580 0.00191
Ca4 -0.03279 0.00344 0.01985
Ca5 -0.04027 -0.00115 -0.02681
Rb1 0.00157 -0.00549 -0.00542
Rb2 -0.00061 -0.00290 0.00491
Rb3 0.00935 0.00336 -0.00642
Rb4 -0.00980 -0.01249 0.00055
Rb5 0.00419 0.00812 0.00243
Rb6 -0.00042 -0.00192 -0.00618
Rb7 -0.00587 -0.00786 0.00104
Rb8 -0.00094 0.00506 -0.00798
Rb9 0.00983 0.00099 0.01251
Sn1 -0.14353 -0.00660 -0.01604
Sn2 0.01850 0.00078 0.06987
Sn3 -0.15221 0.00914 0.01366
Sn4 0.02478 -0.01350 -0.07013

strain yy +1%
stress 0.0895 0.5468 0.0930 -0.0185 0.0040 0.0312
ε∞ 3.165593 3.924718 3.318429 0.039236 0.005830 0.025038
H1 -0.05601 -0.08982 -0.06081
H2 0.00538 0.00031 0.00438
H3 -0.00237 -0.00759 0.01209
H4 0.00051 -0.00119 -0.00107
H5 0.00489 -0.00968 -0.00099
H6 0.00968 0.21444 -0.07324
H7 0.00125 0.00398 -0.00067
H8 -0.00118 -0.00714 0.00153
H9 -0.00072 -0.00581 -0.00182
H10 -0.01659 0.00523 -0.00884
H11 0.00002 -0.00112 -0.01003
H12 -0.00157 -0.00137 -0.00095
H13 -0.00182 0.00998 0.00365
H14 0.05789 0.08514 0.06295
H15 0.01280 -0.01241 -0.00402
H16 0.00206 -0.00178 -0.00693
H17 0.00170 -0.02185 -0.00820
H18 -0.00032 0.01394 0.00711
H19 -0.01081 -0.21186 0.06822
H20 0.00966 0.01465 0.01311
H21 -0.00330 0.00258 0.00529
H22 0.00279 -0.00322 0.00492
H23 -0.00031 0.01623 -0.00993
H24 -0.01467 -0.00261 0.00995
H25 0.01324 0.00802 0.00954
H26 -0.00306 -0.00964 0.00950
H27 0.00238 -0.00747 0.00237
Ca1 0.03119 -0.05457 0.00721
Ca2 0.01359 -0.00898 -0.00233
Ca3 -0.00160 0.01308 -0.00223
Ca4 -0.01412 0.00210 -0.01476
Ca5 -0.02229 0.03571 -0.00191
Rb1 0.00035 -0.00738 -0.00512
Rb2 -0.00166 -0.01716 0.00881
Rb3 0.00087 0.03173 0.00275
Rb4 -0.00194 0.01004 -0.00480
Rb5 -0.00026 -0.01063 -0.00514
Rb6 0.00103 -0.00622 -0.00406
Rb7 -0.00161 0.00153 -0.00066
Rb8 -0.00279 0.00963 -0.00381
Rb9 -0.00084 0.00158 0.00515
Sn1 -0.00209 -0.08475 -0.01857
Sn2 -0.00064 0.09180 0.00875
Sn3 -0.00453 0.09907 -0.00126
Sn4 -0.00418 -0.08653 0.00484

strain yy -1%
stress -0.0921 -0.5883 -0.0995 0.0219 -0.0045 -0.0355
ε∞ 3.189536 3.908371 3.346248 0.039692 0.006533 0.023268
H1 0.05981 0.09518 0.06797
H2 -0.00795 0.00014 -0.00313
H3 0.00175 0.00687 -0.01117
H4 0.00185 0.00098 0.00082
H5 -0.00318 0.01113 0.00126
H6 -0.00947 -0.22247 0.07682
H7 -0.00341 -0.00452 0.00111
H8 0.00056 0.00690 -0.00013
H9 0.00010 0.00775 0.00233
H10 0.01864 -0.00698 0.00845
H11 -0.00022 0.00147 0.01033
H12 -0.00194 0.00184 0.00158
H13 0.00250 -0.01046 -0.00448
H14 -0.05999 -0.08920 -0.06654
H15 -0.01563 0.01541 0.00327
H16 -0.00243 0.00192 0.00786
H17 -0.00296 0.02297 0.00916
H18 0.00053 -0.01279 -0.00637
H19 0.01227 0.21935 -0.07106
H20 -0.01058 -0.01607 -0.01547
H21 0.00289 -0.00250 -0.00644
H22 -0.00201 0.00271 -0.00672
H23 0.00068 -0.01719 0.01187
H24 0.01661 0.00269 -0.01066
H25 -0.01458 -0.00908 -0.01007
H26 0.00347 0.01140 -0.01235
H27 -0.00431 0.00765 -0.00227
Ca1 -0.03202 0.06060 -0.00536
Ca2 -0.00868 0.00938 0.00187
Ca3 -0.00476 -0.01905 0.00467
Ca4 0.01780 0.00203 0.01523
Ca5 0.02208 -0.04080 0.00014
Rb1 0.00048 0.00790 0.00487
Rb2 0.00165 0.02007 -0.01067
Rb3 -0.00222 -0.03366 -0.00460
Rb4 0.00222 -0.00989 0.00380
Rb5 0.00077 0.01092 0.00541
Rb6 0.00247 0.00679 0.00633
Rb7 0.00200 0.00260 -0.00261
Rb8 0.00220 -0.01178 0.00511
Rb9 0.00078 -0.00264 -0.00370
Sn1 0.00719 0.09256 0.01822
Sn2 -0.00089 -0.10336 -0.00771
Sn3 0.00038 -0.11079 0.00412
Sn4 0.00553 0.09402 -0.01110

strain zz +1%
stress 0.1242 0.0932 0.4908 -0.0042 0.0033 0.0050
ε∞ 3.163520 3.897970 3.317081 0.039515 0.006047 0.023978
H1 -0.03319 -0.04921 -0.03835
H2 0.00387 -0.00284 -0.00852
H3 -0.00467 -0.01482 0.04243
H4 0.03871 0.00049 0.05400
H5 0.03575 -0.01124 -0.04489
H6 0.00074 0.02839 -0.00946
H7 0.00026 0.00034 0.00637
H8 -0.02292 -0.02911 0.13091
H9 -0.00047 0.00385 -0.00315
H10 -0.00627 -0.00961 0.00389
H11 0.00058 -0.00205 -0.03246
H12 -0.04410 0.00339 0.07061
H13 -0.00202 -0.00373 0.02304
H14 0.03756 0.04897 0.04224
H15 0.00863 0.00652 0.00619
H16 -0.00278 0.00029 -0.03442
H17 -0.00001 -0.00248 -0.02947
H18 0.00438 0.00884 0.03929
H19 0.00201 -0.02480 0.01710
H20 0.00842 -0.00438 0.02002
H21 0.00244 0.00542 -0.02469
H22 -0.02406 -0.01624 -0.13765
H23 0.00540 -0.00023 -0.02724
H24 0.00122 -0.00391 0.01809
H25 0.00290 0.00146 0.02342
H26 -0.01197 0.00273 0.01579
H27 -0.05004 -0.00871 -0.06613
Ca1 0.00650 0.02194 -0.01521
Ca2 0.01530 -0.00597 0.01637
Ca3 -0.01246 0.01067 -0.00384
Ca4 -0.00162 0.00716 0.00354
Ca5 -0.00902 -0.02363 -0.01538
Rb1 -0.00561 0.01280 0.00807
Rb2 0.00003 0.00033 -0.01142
Rb3 -0.00118 0.00446 -0.00963
Rb4 0.00211 0.00185 -0.00878
Rb5 -0.00349 -0.00996 -0.00231
Rb6 0.00049 0.00212 -0.02016
Rb7 -0.00211 0.00385 0.00172
Rb8 0.00640 -0.01103 -0.00387
Rb9 -0.00052 -0.00026 0.01044
Sn1 0.02032 0.03105 -0.11614
Sn2 0.00185 -0.00370 -0.13475
Sn3 0.02051 0.00508 0.10548
Sn4 0.01212 0.02590 0.13890

strain zz -1%
stress -0.1299 -0.0993 -0.5194 0.0059 -0.0036 -0.0080
ε∞ 3.191707 3.934859 3.348080 0.039326 0.006262 0.024377
H1 0.03553 0.05404 0.04351
H2 -0.00639 0.00357 0.01079
H3 0.00448 0.01649 -0.04456
H4 -0.03835 -0.00060 -0.05544
H5 -0.03507 0.01264 0.04542
H6 -0.00003 -0.02756 0.00802
H7 -0.00232 -0.00101 -0.00631
H8 0.02443 0.03248 -0.13903
H9 -0.00018 -0.00399 0.00257
H10 0.00742 0.01030 -0.00454
H11 -0.00116 0.00263 0.03384
H12 0.04363 -0.00306 -0.07231
H13 0.00174 0.00472 -0.02478
H14 -0.03862 -0.05307 -0.04381
H15 -0.01105 -0.00641 -0.00699
H16 0.00300 0.00002 0.03597
H17 -0.00116 0.00164 0.02954
H18 -0.00464 -0.00916 -0.04187
H19 -0.00143 0.02363 -0.01615
H20 -0.00845 0.00584 -0.02045
H21 -0.00304 -0.00575 0.02324
H22 0.02753 0.01707 0.14730
H23 -0.00540 0.00080 0.02812
H24 -0.00148 0.00319 -0.01872
H25 -0.00253 -0.00175 -0.02396
H26 0.01240 -0.00364 -0.01641
H27 0.05132 0.00867 0.06768
Ca1 -0.00712 -0.02143 0.01999
Ca2 -0.01139 0.00503 -0.01822
Ca3 0.00775 -0.01495 0.00614
Ca4 0.00415 -0.00263 -0.00409
Ca5 0.00987 0.02247 0.01673
Rb1 0.00716 -0.01422 -0.00953
Rb2 -0.00015 0.00016 0.01186
Rb3 0.00014 -0.00435 0.00951
Rb4 -0.00203 -0.00024 0.00645
Rb5 0.00443 0.00945 0.00167
Rb6 0.00292 -0.00118 0.02349
Rb7 0.00242 -0.00137 -0.00422
Rb8 -0.00767 0.01149 0.00568
Rb9 0.00075 -0.00050 -0.00969
Sn1 -0.01723 -0.03596 0.12139
Sn2 -0.00443 0.00194 0.14253
Sn3 -0.02695 -0.00590 -0.11243
Sn4 -0.01282 -0.02959 -0.14794

strain yz +2%
stress 0.0240 -0.0500 -0.0184 0.3511 0.0119 0.0060
ε∞ 3.177276 3.915377 3.331962 0.044629 0.005964 0.023464
H1 -0.08629 -0.12641 -0.10402
H2 -0.00648 -0.00464 -0.00253
H3 0.00214 0.03143 -0.03775
H4 -0.00150 0.02569 -0.00628
H5 0.02810 -0.02158 -0.02748
H6 -0.00448 -0.14966 0.05268
H7 -0.00454 0.00628 0.00268
H8 0.00621 0.03387 -0.05709
H9 -0.00062 -0.01379 0.00743
H10 -0.01416 -0.00135 -0.01738
H11 0.01853 -0.03183 -0.00387
H12 0.00254 0.02517 -0.00106
H13 0.01545 0.02586 0.00239
H14 0.08621 0.12932 0.10508
H15 -0.00463 0.00105 0.01121
H16 -0.03268 -0.02014 0.00097
H17 0.00009 -0.04116 -0.01353
H18 -0.00463 0.02225 0.02258
H19 0.00315 0.14468 -0.04663
H20 0.00384 0.04795 -0.01159
H21 -0.00238 -0.01482 0.00993
H22 -0.00003 -0.02163 -0.03431
H23 0.00638 -0.04468 0.01305
H24 -0.00609 0.03273 -0.00258
H25 -0.00374 0.03820 0.00217
H26 -0.00538 0.04280 0.00004
H27 -0.02136 -0.01998 -0.02053
Ca1 0.03109 0.01054 0.04164
Ca2 0.01021 -0.00796 -0.00787
Ca3 0.01212 -0.02103 0.02346
Ca4 -0.03051 -0.03177 0.00302
Ca5 0.02256 -0.00112 -0.04706
Rb1 -0.00758 -0.01563 0.02550
Rb2 -0.00035 0.02885 -0.00013
Rb3 -0.00168 -0.00073 0.01378
Rb4 -0.00721 -0.01396 0.00592
Rb5 0.00048 -0.01364 -0.02890
Rb6 0.00228 -0.01739 0.00366
Rb7 0.00832 0.00739 0.01090
Rb8 -0.00090 -0.01384 -0.01870
Rb9 -0.00206 0.01695 -0.00205
Sn1 -0.00213 -0.06501 0.02105
Sn2 0.00167 -0.02447 0.04693
Sn3 -0.00570 -0.00709 0.05603
Sn4 -0.00426 0.07429 0.00925

strain yz -2%
stress -0.0300 0.0306 0.0018 -0.3492 -0.0124 -0.0092
ε∞ 3.177890 3.917836 3.333168 0.034318 0.006489 0.024827
H1 0.09217 0.13542 0.11033
H2 0.00380 0.00576 0.00365
H3 -0.00211 -0.02954 0.03633
H4 0.00362 -0.02636 0.00602
H5 -0.02655 0.02302 0.02790
H6 0.00473 0.14690 -0.05602
H7 0.00167 -0.00633 -0.00219
H8 -0.00643 -0.03268 0.05773
H9 0.00007 0.01452 -0.00535
H10 0.01701 0.00287 0.01735
H11 -0.01909 0.03196 0.00594
H12 -0.00584 -0.02532 0.00252
H13 -0.01468 -0.02445 -0.00305
H14 -0.09104 -0.13620 -0.10920
H15 0.00134 -0.00128 -0.01170
H16 0.03246 0.02026 0.00069
H17 -0.00179 0.04184 0.01652
H18 0.00446 -0.02318 -0.02370
H19 -0.00229 -0.14264 0.04885
H20 -0.00571 -0.04519 0.00844
H21 0.00058 0.01356 -0.01017
H22 0.00094 0.02182 0.03055
H23 -0.00634 0.04420 -0.00904
H24 0.00661 -0.03326 0.00313
H25 0.00304 -0.03857 -0.00200
H26 0.00726 -0.04357 -0.00353
H27 0.02000 0.02019 0.02092
Ca1 -0.03243 -0.00912 -0.04016
Ca2 -0.00920 0.01065 0.00724
Ca3 -0.01538 0.01243 -0.02111
Ca4 0.03439 0.03535 -0.00783
Ca5 -0.02015 -0.00076 0.04604
Rb1 0.00901 0.01250 -0.02500
Rb2 0.00044 -0.02682 -0.00184
Rb3 0.00059 -0.00008 -0.01359
Rb4 0.00711 0.01460 -0.00873
Rb5 0.00055 0.01323 0.02805
Rb6 0.00106 0.01801 -0.00167
Rb7 -0.00805 -0.00555 -0.01285
Rb8 0.00030 0.01199 0.02092
Rb9 0.00195 -0.01797 0.00300
Sn1 0.00678 0.06255 -0.02142
Sn2 -0.00282 0.02327 -0.04302
Sn3 0.00225 0.00759 -0.05359
Sn4 0.00569 -0.07558 -0.01533

strain xz +2%
stress -0.0140 0.0052 -0.0008 0.0127 0.3943 0.0179
ε∞ 3.177190 3.915549 3.333162 0.039526 0.012995 0.025330
H1 -0.05302 -0.08438 -0.06764
H2 -0.06593 -0.00156 -0.03295
H3 0.00864 0.00048 -0.01099
H4 0.09504 -0.00172 0.09375
H5 -0.10591 0.02805 0.09997
H6 0.00458 -0.00578 0.00017
H7 0.05548 -0.00132 -0.04083
H8 0.03636 0.01018 -0.03629
H9 0.00125 -0.00062 -0.00263
H10 0.01290 -0.01612 -0.00982
H11 -0.04831 0.01882 0.01316
H12 0.09454 0.00304 -0.11393
H13 0.05090 0.01499 -0.00477
H14 0.05872 0.08496 0.07697
H15 -0.00125 -0.00904 0.01702
H16 -0.05525 -0.02965 -0.00718
H17 -0.01063 -0.00208 0.00718
H18 0.00556 -0.00650 0.00759
H19 -0.00160 0.00493 0.00370
H20 -0.01240 0.00511 0.02055
H21 -0.01995 -0.00342 -0.00399
H22 -0.03842 -0.00105 -0.03914
H23 -0.01106 0.00331 0.00877
H24 0.03395 -0.00334 -0.01538
H25 0.03456 -0.00069 0.02725
H26 -0.01026 -0.00486 -0.01445
H27 -0.09691 -0.02114 -0.12303
Ca1 0.02580 0.02820 0.00409
Ca2 0.01915 0.00224 0.02020
Ca3 0.00169 0.01861 -0.02154
Ca4 -0.04694 -0.01503 0.00207
Ca5 0.03659 0.01802 -0.02398
Rb1 0.01120 -0.00755 -0.01687
Rb2 -0.00990 0.00193 0.00073
Rb3 0.01151 -0.00209 -0.00691
Rb4 -0.00297 -0.00640 0.00508
Rb5 -0.00402 0.00015 -0.01163
Rb6 0.00445 0.00314 0.00724
Rb7 -0.00176 0.00701 0.00046
Rb8 0.01673 -0.00235 0.01872
Rb9 -0.02401 -0.00247 0.00065
Sn1 -0.00247 -0.01386 0.06813
Sn2 -0.18155 0.00079 0.01592
Sn3 -0.00536 -0.00434 0.07732
Sn4 0.19027 -0.00661 0.00727

strain xz -2%
stress -0.0077 -0.0118 -0.0146 -0.0116 -0.3941 -0.0201
ε∞ 3.178408 3.916711 3.331992 0.039414 -0.000692 0.023079
H1 0.05579 0.09092 0.07309
H2 0.06454 0.00216 0.03486
H3 -0.00893 -0.00011 0.01190
H4 -0.10227 0.00198 -0.10200
H5 0.09856 -0.02486 -0.09326
H6 -0.00364 0.00672 -0.00159
H7 -0.05664 0.00072 0.04130
H8 -0.03786 -0.00940 0.03671
H9 -0.00198 0.00136 0.00258
H10 -0.01280 0.01698 0.00941
H11 0.04764 -0.01830 -0.00881
H12 -0.09012 -0.00273 0.10526
H13 -0.05209 -0.01357 0.00071
H14 -0.05928 -0.09120 -0.07959
H15 -0.00048 0.00846 -0.01696
H16 0.05555 0.02992 0.01205
H17 0.00873 0.00156 -0.00813
H18 -0.00572 0.00754 -0.00704
H19 0.00259 -0.00607 -0.00240
H20 0.01354 -0.00462 -0.02074
H21 0.01913 0.00330 0.00311
H22 0.03854 0.00063 0.03874
H23 0.01187 -0.00291 -0.00883
H24 -0.03533 0.00264 0.01306
H25 -0.03338 0.00087 -0.02868
H26 0.00938 0.00418 0.01321
H27 0.10329 0.02258 0.13198
Ca1 -0.02460 -0.02786 -0.00119
Ca2 -0.01613 -0.00524 -0.02472
Ca3 -0.00511 -0.02013 0.02216
Ca4 0.04954 0.01961 0.00052
Ca5 -0.03603 -0.01918 0.02167
Rb1 -0.01066 0.00649 0.01625
Rb2 0.00954 -0.00194 -0.00165
Rb3 -0.01310 0.00248 0.00346
Rb4 0.00259 0.00741 -0.00678
Rb5 0.00541 -0.00069 0.01133
Rb6 -0.00200 -0.00199 -0.00782
Rb7 0.00033 -0.00617 -0.00185
Rb8 -0.01771 0.00277 -0.01668
Rb9 0.02367 0.00234 0.00416
Sn1 0.00899 0.01215 -0.06700
Sn2 0.18224 -0.00309 0.00355
Sn3 0.00243 0.00328 -0.07779
Sn4 -0.18804 0.00102 -0.02753

strain xy +2%
stress -0.0172 0.0619 0.0096 0.0076 0.0188 0.3345
ε∞ 3.179016 3.917966 3.334620 0.039251 0.007479 0.032407
H1 -0.08003 -0.11246 -0.07984
H2 0.00054 -0.02372 -0.00183
H3 -0.00715 -0.00669 0.00289
H4 -0.00626 0.02893 -0.00134
H5 -0.03035 0.03699 0.02384
H6 0.00218 0.02289 -0.00767
H7 0.02356 -0.03215 -0.00151
H8 -0.00830 -0.00696 0.00949
H9 -0.01091 0.00006 -0.00079
H10 0.01896 -0.03006 -0.01385
H11 -0.00058 0.00049 0.01376
H12 -0.01050 -0.02496 0.00600
H13 0.01152 -0.00975 0.01166
H14 0.08163 0.11363 0.08243
H15 -0.02191 0.02847 -0.00662
H16 0.00161 0.00102 -0.02423
H17 -0.01210 0.00964 0.00056
H18 0.00497 0.00194 -0.00478
H19 -0.00461 -0.02532 0.00447
H20 0.00872 0.01122 0.00255
H21 0.00389 -0.00669 -0.00328
H22 -0.00267 -0.00336 -0.00019
H23 0.01295 -0.00043 0.00132
H24 0.01720 -0.04141 -0.00500
H25 -0.00117 0.03977 -0.00128
H26 -0.02056 -0.00928 -0.00303
H27 -0.01195 -0.01909 -0.01343
Ca1 -0.03529 0.05680 0.02649
Ca2 0.05953 0.01598 0.00591
Ca3 -0.05984 0.00543 0.01852
Ca4 -0.00125 -0.02326 -0.02800
Ca5 0.00824 -0.03114 0.01795
Rb1 0.00906 -0.00462 -0.00559
Rb2 0.00702 -0.00729 0.00034
Rb3 -0.00003 0.00258 -0.00159
Rb4 0.03757 -0.00074 -0.00499
Rb5 -0.02419 -0.00315 0.00108
Rb6 0.00907 0.00154 0.00168
Rb7 0.01804 -0.00428 0.00724
Rb8 -0.00987 -0.00370 0.00006
Rb9 -0.00250 -0.00361 -0.00122
Sn1 -0.02455 0.03504 -0.01260
Sn2 0.04065 -0.00817 -0.00016
Sn3 0.02480 0.04345 -0.00345
Sn4 -0.01514 -0.01360 -0.01195

strain xy -2%
stress 0.0061 -0.0713 -0.0165 -0.0076 -0.0191 -0.3358
ε∞ 3.176610 3.915263 3.330226 0.039648 0.004923 0.015916
H1 0.08334 0.12017 0.08896
H2 -0.00361 0.02429 0.00262
H3 0.00667 0.00665 -0.00239
H4 0.00938 -0.02902 0.00112
H5 0.03220 -0.03555 -0.02305
H6 -0.00075 -0.01951 0.00610
H7 -0.02629 0.03228 0.00238
H8 0.00735 0.00719 -0.00806
H9 0.01030 0.00029 0.00086
H10 -0.01677 0.02955 0.01455
H11 0.00064 -0.00018 -0.01295
H12 0.00635 0.02621 -0.00502
H13 -0.01073 0.00950 -0.01345
H14 -0.08306 -0.12074 -0.08817
H15 0.01924 -0.02681 0.00720
H16 -0.00252 -0.00092 0.02610
H17 0.01073 -0.00962 -0.00095
H18 -0.00496 -0.00086 0.00517
H19 0.00497 0.02284 -0.00255
H20 -0.00949 -0.01275 -0.00398
H21 -0.00457 0.00665 0.00113
H22 0.00327 0.00272 -0.00171
H23 -0.01247 0.00020 -0.00057
H24 -0.01241 0.03942 0.00357
H25 -0.00197 -0.03958 -0.00027
H26 0.02100 0.00990 0.00104
H27 0.00993 0.01899 0.01351
Ca1 0.03318 -0.04901 -0.02554
Ca2 -0.05519 -0.02017 -0.00510
Ca3 0.05381 -0.00612 -0.01714
Ca4 0.00375 0.02969 0.02997
Ca5 -0.00695 0.02449 -0.02114
Rb1 -0.00863 0.00435 0.00496
Rb2 -0.00683 0.00544 -0.00204
Rb3 -0.00125 -0.00190 0.00073
Rb4 -0.03733 -0.00113 0.00412
Rb5 0.02499 0.00472 0.00004
Rb6 -0.00619 0.00203 -0.00053
Rb7 -0.01878 0.00419 -0.00898
Rb8 0.00937 0.00235 0.00144
Rb9 0.00299 0.00154 0.00475
Sn1 0.03179 -0.03704 0.00890
Sn2 -0.04287 0.00660 0.00296
Sn3 -0.02747 -0.04449 0.00571
Sn4 0.01587 0.01316 0.00571
```

For the strain xx, ε∞ xx has the slope (3.167887 − 3.187408)/0.02 = -0.9761. The slope of the inverse is −ε∞⁻¹ (slope) ε∞⁻¹. Here and for the indices, ε∞ is the unstrained one of the permittivity's run, from a mesh of 5×3×2, whose xx, yy, zz, yz, xz and xy are 3.1774, 3.9159, 3.3321, 0.0394, 0.0062, 0.0242. With the light's pairs xx, yy, zz, yz, xz and xy as rows and the strains as columns, and averaged over the symmetry, p with the atoms held is:

```
 0.097   0.119   0.140   0.001   0.003  -0.005
 0.111  -0.053   0.120   0.004   0.002  -0.004
 0.119   0.125   0.140   0.003  -0.003  -0.010
-0.003   0.001  -0.004  -0.020   0.000   0.001
 0.001   0.003   0.001   0.001  -0.032  -0.006
 0.000  -0.007   0.000   0.003  -0.004  -0.033
```

The strain's forces shift the atoms by the inverse of the force constants times those forces, and the Raman tensors turn the shifts into a further change of ε∞, 4π/V times their product. That adds:

```
 0.101   0.028   0.075  -0.009   0.007  -0.006
 0.048   0.168   0.063  -0.001   0.008  -0.007
 0.060   0.076   0.088   0.006  -0.009   0.000
 0.026   0.003  -0.028   0.021   0.008  -0.004
-0.002  -0.001  -0.004   0.005   0.015   0.005
-0.004  -0.008   0.011  -0.009   0.034  -0.012
```

So the whole tensor is:

```
 0.198   0.147   0.214  -0.008   0.010  -0.012
 0.159   0.115   0.183   0.003   0.010  -0.011
 0.178   0.201   0.227   0.009  -0.011  -0.010
 0.023   0.004  -0.032   0.001   0.008  -0.003
-0.001   0.002  -0.003   0.007  -0.017  -0.001
-0.005  -0.016   0.011  -0.006   0.030  -0.045
```

The strain zz was repeated from a mesh of 7×4×2, which returned these values of ε∞ for its two senses:

```
3.162676 3.897070 3.316337 0.039620 0.005939 0.023937
3.190982 3.934066 3.347591 0.039294 0.006189 0.024386
```

Its largest entry is p₃₃ = 0.227. The tests of the frequencies move the ions' part by up to 0.0004, and the Raman tensors' error by up to 0.0285. That repeat moves its column by up to 0.0012. In quadrature, and rounded up, that is ±0.029. The cutoff and the size of the strains weren't tested.

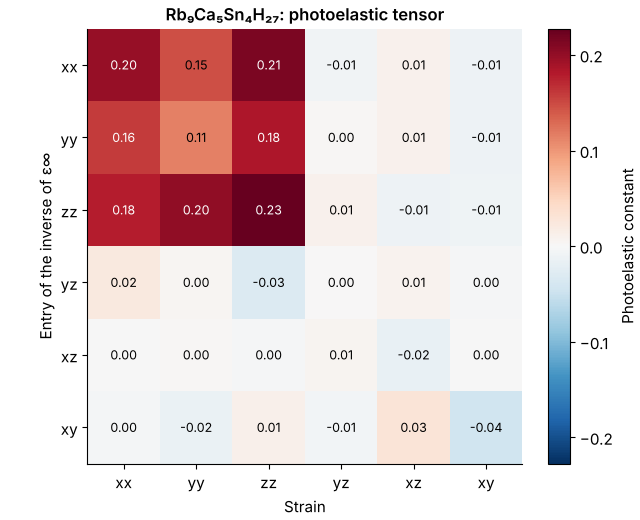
The photoelastic constants of polymorph S10 of Rb9Ca5Sn4H27, with the atoms free: the change of each entry of the inverse of ε∞ for each strain.

The same stresses and forces give the elastic constants in GPa, with the atoms free:

```
25.9   8.6   8.6  -0.3  -0.2   0.4
 8.6  34.3   7.8  -1.6   0.9   4.6
 8.6   7.8  18.5   0.9  -0.2   0.3
-0.3  -1.6   0.9   5.7  -0.4   0.1
-0.2   0.9  -0.2  -0.4   6.2   0.3
 0.4   4.6   0.3   0.1   0.3   8.0
```

Their inverse gives the strains for a pressure of 1 GPa as -2.0662, -1.7081, -3.7374, -0.0124, -0.0313, 1.2082%. Through p, ε∞ then changes by 0.14899, 0.18744 and 0.17455 along x, y and z, and over 2n that is 0.04179, 0.04736 and 0.04781 in the index for each GPa.

Sound bends light in proportion to n⁶p²/ρv³. The density ρ is 2743 kg/m³, and the speed v of a compression along each axis, taken as √(C/ρ) with that axis's own constant, is 3073, 3536 and 2599 m/s. With the light's polarisation as rows and the sound's direction as columns, the figures in 10⁻¹⁵ s³/kg are:

```
15.78   5.71  30.55
19.06   6.50  41.83
14.77  12.33  39.74
```

That leaves out the coupling to shear waves along an axis of low symmetry.

The error bars are numerical, and rounded up. They leave out the functional's own error, which is usually the larger, and all effects of temperature.

```
Our DFT code, r²SCAN+rVV10, the stress and forces of a strained cell: 45 atoms (P1 at rest), 6×4×2 k-points, 500 eV, 10 s (median of 12 runs) on one NVIDIA GB200 GPU
Our DFT code, r²SCAN, ε∞ of a strained cell: 45 atoms (P1 at rest), 5×3×2 k-points, 500 eV, 106 s (median of 8 runs) on one NVIDIA GB200 GPU
Our DFT code, r²SCAN, ε∞ of a strained cell: 45 atoms (P1 at rest), 5×3×2 k-points, 500 eV, 4.2 min (median of 4 runs) on one NVIDIA H100 GPU
Our DFT code, r²SCAN, ε∞ of a strained cell, from a finer mesh: 45 atoms (P1 at rest), 7×4×2 k-points, 500 eV, 4.8 min (median of 2 runs) on one NVIDIA H100 GPU
```
